# The orderings of KRbV3AgO9 on framework F4

The nominal charges in KRbV3AgO9 are K +1, Rb +1, V +5, Ag +1 and O -2. This lists ways in which its elements can be arranged on one framework, each relaxed, atoms and cell together. These energies come from a learned interatomic potential, not from DFT, and are for static structures at zero pressure.

Framework F4 was taken from state S2043. In its cell of 60 atoms, K, Rb and Ag share sites, which gives 34650 arrangements. With the shared sites taken as alike it has space group P1, and 1 symmetry operations map the cell on itself. 1231 distinct ones were relaxed. A lattice cluster expansion proposed most of them, by importance sampling, but every energy is the potential's own. In 376 the atoms left the framework as they relaxed.

The mean cell, in Å and degrees: a 8.143, b 10.839, c 11.216, α 87.2, β 84.1, γ 87.7
Its other atoms, in fractional coordinates:
V 0.196 0.222 0.131
V 0.791 0.282 0.117
V 0.721 0.253 0.831
V 0.235 0.242 0.834
V 0.299 0.256 0.545
V 0.874 0.251 0.543
V 0.760 0.776 0.118
V 0.270 0.777 0.847
V 0.178 0.734 0.132
V 0.242 0.755 0.565
V 0.815 0.743 0.544
V 0.731 0.703 0.832
O 0.099 0.862 0.849
O 0.732 0.917 0.165
O 0.800 0.114 0.535
O 0.718 0.101 0.835
O 0.280 0.135 0.229
O 0.270 0.905 0.557
O 0.806 0.308 0.960
O 0.088 0.230 0.528
O 0.231 0.370 0.143
O 0.637 0.204 0.159
O 0.057 0.185 0.818
O 0.823 0.343 0.436
O 0.528 0.304 0.848
O 0.804 0.315 0.685
O 0.425 0.188 0.449
O 0.976 0.199 0.154
O 0.271 0.174 0.983
O 0.346 0.200 0.690
O 0.319 0.407 0.531
O 0.252 0.642 0.233
O 0.744 0.610 0.520
O 0.775 0.416 0.174
O 0.570 0.617 0.851
O 0.204 0.393 0.837
O 0.747 0.789 0.962
O 0.252 0.682 0.986
O 0.890 0.607 0.819
O 0.282 0.691 0.711
O 0.622 0.689 0.180
O 0.372 0.690 0.465
O 0.422 0.872 0.844
O 0.226 0.877 0.147
O 0.033 0.723 0.538
O 0.759 0.849 0.447
O 0.959 0.717 0.147
O 0.737 0.792 0.691
The shared sites:
1 0.497 0.009 0.002
2 0.540 0.999 0.646
3 0.443 0.921 0.321
4 0.971 0.016 0.996
5 0.458 0.478 0.020
6 0.030 0.500 0.333
7 0.544 0.497 0.338
8 0.050 0.490 0.663
9 0.879 0.032 0.329
10 0.005 0.002 0.680
11 0.511 0.496 0.669
12 0.013 0.507 0.999

Each line gives the elements on the shared sites in that order, the space group before relaxing if it isn't P1, the number of arrangements that symmetry makes the same as this one, the relaxed volume in Å³/atom, and the energy in meV per atom above the lowest state of KRbV3AgO9 that the search found. These are the 100 lowest of the 1231, in no order.

Ag Rb Rb K K Rb Ag Ag K K Rb Ag, ×1, 16.31, +37.5, left the framework
Rb K Rb Ag Rb Rb K Ag K Ag K Ag, ×1, 16.15, +37.8
Rb K Rb Ag K Rb Rb Ag K Ag K Ag, ×1, 16.12, +37.0
K K K Ag Rb Rb Rb Ag Rb Ag K Ag, ×1, 16.03, +36.3
K Ag Rb Ag K Rb Rb K Rb Ag K Ag, ×1, 16.05, +38.4
K K Rb Ag Rb K Rb K Rb Ag Ag Ag, ×1, 16.17, +37.7
K Rb Rb Ag Rb K Rb Ag K K Ag Ag, ×1, 16.01, +37.9
Rb K Rb K K K Rb Ag Rb Ag Ag Ag, ×1, 16.15, +38.2
K Ag Rb Ag Rb Rb Rb Ag K K K Ag, ×1, 16.14, +38.0, left the framework
K Rb K Ag K Rb Rb Ag Rb Ag K Ag, ×1, 16.20, +37.0
K Rb K Ag Rb Rb K Ag Rb Ag K Ag, ×1, 16.14, +37.7
Rb Rb Rb Ag K Rb K Ag K Ag K Ag, ×1, 16.24, +37.5
Rb Rb Rb Ag K K K Ag Rb Ag K Ag, ×1, 16.11, +37.9
K K Rb Ag Rb Rb K Ag Rb K Ag Ag, ×1, 16.07, +37.6
Rb K Rb K K Rb Ag Ag Rb Ag K Ag, ×1, 16.44, +37.7
K Rb K K K Rb Rb Ag Rb Ag Ag Ag, ×1, 16.30, +38.0
K K Rb Ag K Rb Rb Ag Rb K Ag Ag, ×1, 16.11, +36.7
Rb K K Ag Rb Rb Rb Ag K K Ag Ag, ×1, 16.36, +38.6
K Ag Rb Ag Rb K Rb Ag Rb K K Ag, ×1, 15.95, +38.1, left the framework
K K K K Rb Rb Rb Ag Rb Ag Ag Ag, ×1, 16.20, +38.2
Rb K Rb K K Rb Rb Ag K Ag Ag Ag, ×1, 16.41, +37.6
Rb K Rb Ag K K Rb Ag Rb Ag K Ag, ×1, 16.09, +36.5
K K Rb Ag Rb Rb Rb K K Ag Ag Ag, ×1, 16.15, +37.5
Rb K Rb Ag Rb K K Ag Rb Ag K Ag, ×1, 16.15, +37.6
Rb K Rb K Rb Rb K Ag K Ag Ag Ag, ×1, 16.43, +37.5
K K Rb Ag Rb Rb K Ag Rb Ag K Ag, ×1, 16.09, +35.7
K Ag Rb K Rb Rb Rb Ag K Ag K Ag, ×1, 16.02, +38.0
K K Rb Ag K Rb Rb Ag Rb Ag K Ag, ×1, 16.06, +35.0
K Rb Rb Ag K Rb K Ag Rb Ag K Ag, ×1, 16.18, +36.2
K Rb Rb K K Rb K Ag Rb Ag Ag Ag, ×1, 16.32, +36.7
K Rb Rb Ag Rb K Rb Ag K Ag K Ag, ×1, 16.06, +37.0
K K K Ag Rb Rb Rb Ag Rb K Ag Ag, ×1, 16.21, +37.5
K Rb K Ag K Rb Rb Ag Rb K Ag Ag, ×1, 16.37, +38.1
Rb K K Ag Rb K Rb Ag Rb Ag K Ag, ×1, 15.99, +37.9
K K Rb K K Rb Rb Ag Rb Ag Ag Ag, ×1, 16.13, +36.8
K Ag Rb K Rb K Rb Ag Rb Ag K Ag, ×1, 15.98, +37.9
K K Rb K Rb Rb K Ag Rb Ag Ag Ag, ×1, 16.38, +36.2
K Rb Rb Ag K K Rb Ag Rb Ag K Ag, ×1, 16.06, +36.6
K Rb K Ag K Rb Rb K Rb Ag Ag Ag, ×1, 16.18, +38.4
K Rb Rb K K Rb Rb Ag K Ag Ag Ag, ×1, 16.26, +38.3
K Rb Rb Ag Rb K K Ag Rb Ag K Ag, ×1, 16.35, +35.9
K K Rb K Ag Rb Rb Ag Rb Ag K Ag, ×1, 16.09, +37.7
K K K Ag Rb Rb Rb K Rb Ag Ag Ag, ×1, 16.12, +37.7
K K Rb Ag Rb K Rb Ag Rb Ag K Ag, ×1, 16.04, +35.5
K Rb Rb K K Rb Ag Ag Rb Ag K Ag, ×1, 16.37, +37.8
K K Rb K Rb Rb Rb Ag K Ag Ag Ag, ×1, 16.24, +37.9
K Ag Rb K K Rb Rb Ag Rb Ag K Ag, ×1, 16.03, +36.8
K K Rb K Rb K Rb Ag Rb Ag Ag Ag, ×1, 16.11, +37.6
K Rb K Ag Rb K Rb Ag Rb K Ag Ag, ×1, 16.18, +37.8
Rb Rb Rb Ag K K Rb Ag K K Ag Ag, ×1, 16.19, +38.4
K K Rb Ag Rb Rb Rb Ag K Ag K Ag, ×1, 16.08, +36.1
Rb K K Ag K Rb Rb Ag Rb Ag K Ag, ×1, 16.09, +37.1
Rb K K Ag Rb Rb K Ag Rb Ag K Ag, ×1, 16.06, +38.2
K Ag Rb K Rb Rb K Ag Rb Ag K Ag, ×1, 16.10, +38.5
Rb Rb K Ag K Rb K Ag Rb Ag K Ag, ×1, 16.17, +38.1
K Rb Rb Ag Rb Rb K Ag K Ag K Ag, ×1, 16.19, +37.3
K Rb Rb K Rb K K Ag Rb Ag Ag Ag, ×1, 16.33, +37.7
K Rb Rb K K K Rb Ag Rb Ag Ag Ag, ×1, 16.08, +38.2
K Rb Rb Ag K Rb Rb Ag K Ag K Ag, ×1, 16.20, +36.9
K Ag K Ag Rb Rb Rb Ag Rb K K Ag, ×1, 15.93, +38.5, left the framework
Rb K Rb Ag Rb K Rb Ag K K Ag Ag, ×1, 16.18, +37.7
K K Rb Ag Rb Rb Rb Ag K K Ag Ag, ×1, 16.15, +37.9
K Rb K Ag Rb K Rb Ag Rb Ag K Ag, ×1, 16.07, +37.6
Rb Rb Rb Ag K K Rb Ag K Ag K Ag, ×1, 16.09, +38.1
Rb Rb Rb Ag Rb K K Ag K Ag K Ag, ×1, 16.45, +37.7
K Rb Rb Ag K Rb K K Rb Ag Ag Ag, ×1, 16.19, +37.4
K K Rb Ag Rb Rb K K Rb Ag Ag Ag, ×1, 16.17, +36.8
Rb K Rb Ag Rb K Rb Ag K Ag K Ag, ×1, 16.07, +37.2
K Rb Rb Ag K Rb Rb Ag K K Ag Ag, ×1, 16.20, +38.1
K K Rb Ag K Rb Rb K Rb Ag Ag Ag, ×1, 16.19, +36.7
K Ag Rb Ag Rb K Rb K Rb Ag K Ag, ×1, 16.04, +38.6
K Rb Rb Ag K K Rb Ag Rb K Ag Ag, ×1, 16.05, +37.3
Rb K Rb Ag K Rb K Ag Rb Ag K Ag, ×1, 16.14, +36.3
K Ag Rb Ag K Rb Rb Ag Rb K K Ag, ×1, 15.97, +37.6
K K Rb Ag Rb K Rb Ag Rb K Ag Ag, ×1, 16.02, +36.5
K Rb K Ag Rb Rb Rb Ag K Ag K Ag, ×1, 16.24, +38.1
Rb K K Ag K Rb K Ag Rb Ag Rb Ag, ×1, 16.12, +38.4
K K Rb Ag Rb Rb K Ag K Ag Rb Ag, ×1, 16.15, +38.0
K K Rb Ag K Rb Rb Ag K Ag Rb Ag, ×1, 16.12, +37.4
K Ag K Ag K Rb Rb Ag Rb K Rb Ag, ×1, 16.03, +38.1, left the framework
K Rb Rb Ag K Rb K Ag K Ag Rb Ag, ×1, 16.24, +38.3
K Rb Rb Ag K K K Ag Rb Ag Rb Ag, ×1, 16.17, +38.3
K K Rb Ag K K Rb Ag Rb Ag Rb Ag, ×1, 15.98, +36.7
K K Rb Ag Rb K K Ag Rb Ag Rb Ag, ×1, 16.07, +38.2
K K K Ag Rb Rb Rb Ag K Ag Rb Ag, ×1, 16.07, +38.5
K K K Ag Rb K Rb Ag Rb Ag Rb Ag, ×1, 15.91, +36.8
Rb K Rb Ag K K Rb Ag K Ag Rb Ag, ×1, 16.04, +38.4
Rb K Rb Ag K K K Ag Rb Ag Rb Ag, ×1, 16.09, +38.5
K K Rb Ag Rb Rb Ag Ag K K Rb Ag, ×1, 16.60, +37.9, left the framework
Ag K Rb Ag Rb Rb K Ag Rb K K Ag, ×1, 16.35, +38.5, left the framework
K K K Ag K Rb Rb Ag Rb Ag Rb Ag, ×1, 16.25, +36.2
K Ag K K Rb Rb Rb Ag K Ag Rb Ag, ×1, 15.96, +38.1, left the framework
Rb K Rb Ag K Rb K Ag K Ag Rb Ag, ×1, 16.19, +38.4
K Rb K Ag K Rb K Ag Rb Ag Rb Ag, ×1, 16.19, +38.6
K Rb Rb Ag K K Rb Ag K Ag Rb Ag, ×1, 16.10, +38.5
K K Rb Rb K Rb K Ag Rb Ag Ag Ag, ×1, 16.38, +37.8
Rb K K Ag K K Rb Ag Rb Ag Rb Ag, ×1, 16.02, +38.1
K K Rb Ag Rb K Rb Ag K Ag Rb Ag, ×1, 16.00, +37.6
K Ag Rb K K Rb Rb Ag K Ag Rb Ag, ×1, 16.21, +38.0, left the framework
K K Rb Ag K Rb K Ag Rb Ag Rb Ag, ×1, 16.15, +36.7

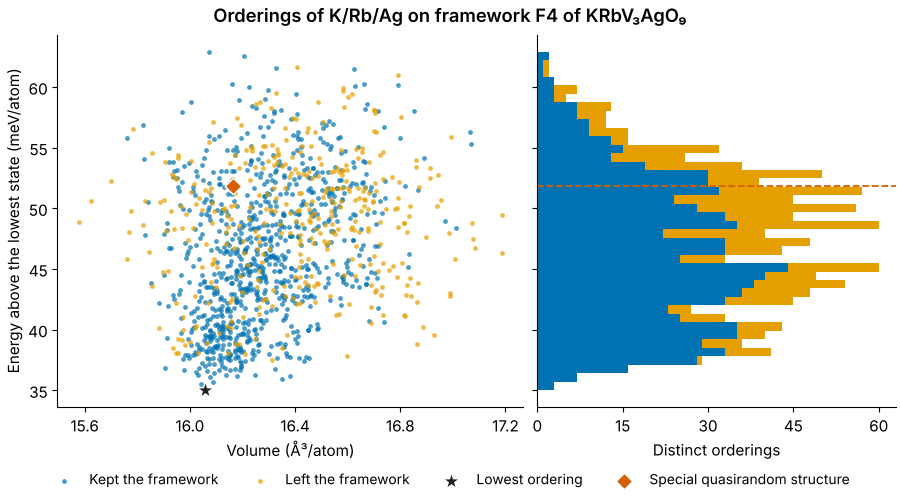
A sample of 1,231 orderings of K/Rb/Ag in the 60-atom cell of framework F4, weighted towards low energies, lies from +35.0 to +62.9 meV/atom once relaxed. The special quasirandom structure lies at +51.8. In 376 the atoms left the framework.
